# The orderings of Rb3SrCaCdCl9 on framework F1

The nominal charges in Rb3SrCaCdCl9 are Rb +1, Sr +2, Ca +2, Cd +2 and Cl -1. This lists ways in which its elements can be arranged on one framework, each relaxed, atoms and cell together. These energies come from a learned interatomic potential, not from DFT, and are for static structures at zero pressure.

Framework F1 was taken from state S1. In its cell of 60 atoms, Ca, Sr and Cd share sites, which gives 34650 arrangements. With the shared sites taken as alike it has space group Pnma, and 6 symmetry operations map the cell on itself. 3049 distinct ones were relaxed. A lattice cluster expansion proposed most of them, by importance sampling, but every energy is the potential's own.

The mean cell, in Å and degrees: a 10.560, b 12.854, c 14.945, α 72.5, β 88.6, γ 66.7
Its other atoms, in fractional coordinates:
Rb 0.449 0.142 0.608
Rb 0.629 0.817 0.933
Rb 0.702 0.513 0.737
Rb 0.882 0.192 0.057
Rb 0.117 0.806 0.943
Rb 0.294 0.485 0.262
Rb 0.369 0.180 0.069
Rb 0.547 0.858 0.389
Rb 0.782 0.475 0.274
Rb 0.961 0.153 0.595
Rb 0.036 0.848 0.399
Rb 0.214 0.522 0.725
Cl 0.382 0.635 0.821
Cl 0.581 0.829 0.715
Cl 0.444 0.105 0.850
Cl 0.879 0.644 0.105
Cl 0.520 0.360 0.681
Cl 0.900 0.629 0.617
Cl 0.810 0.971 0.985
Cl 0.459 0.686 0.561
Cl 0.886 0.227 0.816
Cl 0.748 0.504 0.955
Cl 0.430 0.698 0.050
Cl 0.951 0.693 0.848
Cl 0.046 0.306 0.153
Cl 0.250 0.493 0.045
Cl 0.110 0.773 0.184
Cl 0.543 0.312 0.436
Cl 0.188 0.025 0.014
Cl 0.568 0.298 0.951
Cl 0.476 0.639 0.318
Cl 0.119 0.353 0.896
Cl 0.555 0.891 0.148
Cl 0.413 0.173 0.285
Cl 0.096 0.367 0.382
Cl 0.616 0.363 0.179
Cl 0.713 0.971 0.484
Cl 0.916 0.161 0.378
Cl 0.777 0.440 0.515
Cl 0.205 0.978 0.770
Cl 0.854 0.694 0.347
Cl 0.234 0.968 0.280
Cl 0.144 0.305 0.651
Cl 0.786 0.021 0.227
Cl 0.220 0.560 0.482
Cl 0.084 0.835 0.618
Cl 0.763 0.036 0.715
Cl 0.283 0.029 0.512
The shared sites:
1 0.832 0.833 0.166
2 0.999 0.499 0.000
3 0.332 0.832 0.166
4 0.499 0.498 0.000
5 0.665 0.166 0.833
6 0.665 0.167 0.332
7 0.998 0.500 0.499
8 0.332 0.832 0.666
9 0.832 0.832 0.666
10 0.498 0.499 0.499
11 0.165 0.165 0.833
12 0.165 0.167 0.332

Each line gives the elements on the shared sites in that order, the space group before relaxing if it isn't P1, the number of arrangements that symmetry makes the same as this one, the relaxed volume in Å³/atom, and the energy in meV per atom above the lowest state of Rb3SrCaCdCl9 that the search found. These are the 100 lowest of the 3049, in no order.

Cd Sr Ca Cd Sr Ca Sr Sr Cd Ca Cd Ca, ×6, 29.44, +0.1
Cd Sr Ca Ca Ca Sr Sr Sr Ca Cd Cd Cd, ×6, 29.46, +0.5
Cd Ca Ca Ca Cd Cd Cd Ca Sr Sr Sr Sr, ×6, 29.43, +0.8
Ca Ca Cd Sr Cd Ca Cd Cd Sr Sr Ca Sr, ×6, 29.45, +0.5
Cd Sr Sr Cd Sr Ca Ca Sr Cd Cd Ca Ca, ×6, 29.43, +0.1
Ca Sr Sr Cd Cd Sr Sr Ca Cd Ca Cd Ca, ×6, 29.44, +0.7
Sr Cd Cd Ca Cd Cd Ca Ca Sr Sr Sr Ca, ×6, 29.44, +0.4
Ca Cd Ca Ca Sr Sr Sr Sr Cd Ca Cd Cd, ×6, 29.43, +0.8
Cd Sr Sr Ca Sr Ca Sr Ca Cd Ca Cd Cd, P-1, ×3, 29.45, +0.8
Ca Cd Cd Ca Ca Ca Cd Cd Sr Sr Sr Sr, ×6, 29.45, +0.4
Ca Cd Cd Sr Cd Ca Ca Cd Sr Sr Ca Sr, ×6, 29.44, +0.5
Cd Sr Cd Cd Ca Sr Sr Sr Ca Ca Ca Cd, ×6, 29.44, +0.9
Sr Cd Cd Sr Cd Ca Ca Cd Ca Ca Sr Sr, ×6, 29.44, +0.2
Ca Cd Ca Sr Ca Cd Cd Cd Ca Sr Sr Sr, ×6, 29.45, +0.5
Ca Sr Sr Cd Ca Ca Sr Sr Cd Ca Cd Cd, P-1, ×3, 29.45, +0.6
Sr Cd Ca Sr Cd Cd Cd Ca Sr Ca Ca Sr, P-1, ×3, 29.46, +0.7
Sr Cd Ca Ca Cd Cd Cd Ca Sr Ca Sr Sr, ×6, 29.46, +0.6
Cd Ca Sr Ca Cd Sr Sr Sr Cd Ca Cd Ca, ×6, 29.44, +0.6
Cd Sr Cd Cd Sr Ca Sr Sr Cd Ca Ca Ca, ×6, 29.44, +0.8
Sr Ca Cd Ca Cd Cd Ca Cd Sr Sr Sr Ca, ×6, 29.46, +0.4
Sr Cd Cd Sr Ca Ca Cd Cd Ca Sr Ca Sr, ×6, 29.44, +0.3
Ca Sr Sr Ca Sr Sr Cd Ca Cd Cd Cd Ca, ×6, 29.44, +0.7
Sr Ca Cd Sr Cd Ca Cd Cd Ca Ca Sr Sr, ×6, 29.45, +0.4
Sr Cd Cd Ca Ca Ca Cd Cd Ca Sr Sr Sr, P-1, ×3, 29.45, +0.7
Sr Ca Cd Ca Ca Cd Cd Cd Sr Sr Sr Ca, ×6, 29.45, +0.3
Cd Ca Sr Ca Sr Sr Sr Ca Cd Cd Ca Cd, ×6, 29.46, +0.5
Cd Sr Sr Ca Sr Ca Cd Sr Cd Ca Cd Ca, ×6, 29.43, +0.8
Sr Ca Cd Ca Cd Cd Ca Cd Sr Ca Sr Sr, P-1, ×3, 29.45, +0.2
Cd Ca Cd Ca Sr Sr Sr Sr Cd Ca Cd Ca, ×6, 29.43, +0.7
Ca Cd Ca Sr Cd Ca Cd Cd Sr Ca Sr Sr, ×6, 29.45, +0.4
Ca Ca Ca Ca Sr Sr Sr Sr Cd Cd Cd Cd, ×6, 29.45, 0.0
Cd Ca Ca Cd Sr Sr Sr Sr Cd Cd Ca Ca, ×6, 29.45, +0.5
Cd Sr Sr Cd Cd Sr Sr Ca Ca Ca Cd Ca, ×6, 29.45, +0.6
Sr Cd Cd Sr Ca Cd Ca Cd Sr Ca Ca Sr, P-1, ×3, 29.46, +0.5
Cd Sr Ca Cd Sr Sr Ca Sr Cd Cd Ca Ca, P-1, ×3, 29.44, +0.5
Cd Ca Sr Cd Sr Ca Sr Sr Ca Cd Ca Cd, ×6, 29.45, +0.6
Ca Ca Ca Cd Sr Sr Sr Sr Cd Ca Cd Cd, ×6, 29.43, +0.3
Sr Cd Cd Ca Cd Cd Ca Ca Sr Ca Sr Sr, ×6, 29.45, +0.3
Cd Sr Sr Cd Ca Sr Sr Ca Cd Ca Ca Cd, ×6, 29.45, +0.4
Cd Ca Ca Cd Sr Sr Sr Sr Cd Ca Cd Ca, ×6, 29.43, +0.2
Cd Sr Sr Ca Ca Sr Ca Sr Cd Cd Cd Ca, P-1, ×3, 29.44, +0.5
Cd Sr Ca Cd Sr Sr Ca Sr Cd Ca Cd Ca, ×6, 29.46, +0.4
Ca Ca Sr Ca Sr Sr Ca Sr Cd Cd Cd Cd, ×6, 29.44, +0.3
Cd Ca Sr Ca Sr Sr Ca Sr Cd Cd Cd Ca, ×6, 29.45, +0.5
Cd Sr Ca Cd Ca Sr Sr Sr Cd Ca Cd Ca, ×6, 29.44, +0.3
Cd Sr Ca Ca Sr Sr Sr Ca Cd Cd Ca Cd, ×6, 29.45, +0.5
Ca Sr Ca Cd Sr Sr Sr Ca Cd Cd Cd Ca, ×6, 29.45, +0.4
Sr Ca Ca Sr Cd Cd Cd Cd Sr Sr Ca Ca, ×6, 29.45, +0.5
Ca Cd Cd Sr Cd Ca Ca Cd Sr Sr Sr Ca, ×6, 29.45, +0.2
Sr Cd Cd Ca Cd Cd Ca Ca Sr Sr Ca Sr, ×6, 29.43, +0.3
Sr Ca Ca Ca Cd Cd Cd Cd Sr Sr Sr Ca, ×6, 29.45, +0.4
Ca Sr Ca Cd Ca Sr Sr Sr Cd Cd Cd Ca, ×6, 29.45, +0.3
Ca Ca Sr Cd Sr Sr Sr Ca Cd Cd Ca Cd, ×6, 29.45, +0.6
Sr Cd Cd Sr Cd Ca Ca Cd Sr Ca Ca Sr, ×6, 29.45, +0.4
Ca Ca Sr Ca Cd Sr Sr Sr Ca Cd Cd Cd, ×6, 29.45, +0.9
Cd Sr Sr Cd Sr Ca Ca Sr Ca Cd Cd Ca, ×6, 29.45, +0.3
Ca Cd Ca Sr Cd Cd Ca Cd Sr Sr Ca Sr, ×6, 29.45, +0.7
Cd Sr Sr Ca Ca Sr Ca Sr Cd Ca Cd Cd, ×6, 29.44, +0.5
Sr Cd Ca Sr Cd Ca Ca Cd Cd Ca Sr Sr, ×6, 29.45, +0.7
Ca Sr Sr Cd Ca Ca Sr Sr Ca Cd Cd Cd, ×6, 29.45, +0.6
Ca Cd Cd Sr Cd Ca Cd Ca Ca Sr Sr Sr, ×6, 29.45, +0.6
Sr Ca Cd Sr Cd Ca Cd Cd Sr Ca Ca Sr, P-1, ×3, 29.45, +0.6
Ca Sr Ca Cd Sr Sr Sr Ca Cd Ca Cd Cd, ×6, 29.45, +0.5
Sr Cd Ca Sr Cd Cd Cd Ca Ca Sr Ca Sr, ×6, 29.43, +0.2
Ca Sr Sr Ca Cd Ca Sr Sr Cd Cd Cd Ca, ×6, 29.46, +0.9
Sr Cd Ca Sr Ca Cd Cd Cd Ca Sr Ca Sr, ×6, 29.44, +0.3
Sr Cd Ca Ca Cd Cd Ca Cd Ca Sr Sr Sr, P-1, ×3, 29.45, +0.4
Sr Cd Ca Sr Cd Cd Ca Cd Ca Sr Ca Sr, ×6, 29.44, +0.5
Cd Sr Ca Cd Sr Ca Sr Sr Ca Cd Cd Ca, ×6, 29.44, +0.3
Sr Ca Cd Sr Cd Cd Cd Ca Ca Sr Sr Ca, ×6, 29.44, +0.6
Ca Ca Cd Sr Cd Ca Cd Cd Ca Sr Sr Sr, P-1, ×3, 29.45, +0.6
Ca Sr Ca Cd Sr Ca Sr Sr Ca Cd Cd Cd, ×6, 29.43, +0.3
Ca Ca Sr Cd Ca Sr Sr Sr Cd Cd Cd Ca, ×6, 29.44, +0.3
Ca Ca Sr Cd Sr Sr Sr Ca Cd Ca Cd Cd, P-1, ×3, 29.45, +0.5
Cd Sr Ca Cd Ca Sr Sr Sr Cd Ca Ca Cd, ×6, 29.44, +0.5
Cd Sr Sr Cd Sr Sr Ca Ca Cd Ca Cd Ca, ×6, 29.44, +0.3
Sr Cd Ca Sr Cd Ca Cd Cd Sr Sr Ca Ca, ×6, 29.45, +0.4
Sr Ca Cd Sr Cd Cd Cd Ca Ca Sr Ca Sr, ×6, 29.45, +0.3
Sr Ca Cd Ca Cd Ca Cd Ca Sr Sr Cd Sr, ×6, 29.45, +0.9
Ca Sr Sr Ca Cd Sr Ca Sr Cd Cd Cd Ca, ×6, 29.45, +0.7
Ca Ca Cd Sr Cd Cd Ca Cd Sr Ca Sr Sr, ×6, 29.45, +0.5
Cd Sr Sr Ca Sr Ca Ca Sr Cd Cd Ca Cd, ×6, 29.43, +0.2
Ca Cd Ca Cd Sr Sr Sr Sr Cd Ca Cd Ca, ×6, 29.44, +0.8
Sr Cd Cd Sr Ca Cd Cd Ca Ca Sr Ca Sr, ×6, 29.45, 0.0
Cd Sr Ca Cd Sr Ca Sr Sr Cd Ca Ca Cd, ×6, 29.44, +0.4
Cd Ca Sr Ca Sr Sr Sr Ca Ca Cd Cd Cd, P-1, ×3, 29.46, +0.5
Cd Ca Sr Ca Sr Ca Sr Sr Cd Cd Ca Cd, ×6, 29.45, +0.3
Sr Cd Cd Ca Cd Ca Ca Ca Sr Sr Cd Sr, ×6, 29.45, +0.8
Sr Cd Cd Ca Ca Cd Ca Cd Ca Sr Sr Sr, ×6, 29.45, +0.6
Cd Cd Cd Sr Cd Ca Ca Ca Sr Sr Sr Ca, ×6, 29.45, +0.6
Cd Ca Sr Cd Ca Sr Sr Sr Ca Cd Cd Ca, ×6, 29.44, +0.6
Cd Ca Sr Ca Sr Ca Sr Sr Cd Ca Cd Cd, ×6, 29.44, +0.4
Sr Ca Cd Ca Cd Ca Cd Cd Sr Sr Sr Ca, P-1, ×3, 29.45, +0.6
Cd Ca Sr Cd Sr Sr Ca Sr Ca Cd Cd Ca, P-1, ×3, 29.46, +0.7
Sr Cd Cd Sr Ca Cd Ca Cd Ca Sr Ca Sr, ×6, 29.44, +0.3
Ca Ca Ca Cd Cd Cd Ca Cd Sr Sr Sr Sr, ×6, 29.43, +0.8
Ca Cd Cd Ca Ca Cd Cd Ca Sr Sr Sr Sr, ×6, 29.45, +0.3
Sr Ca Cd Sr Cd Ca Cd Cd Sr Ca Sr Ca, ×6, 29.43, +0.3
Cd Sr Sr Ca Sr Ca Sr Ca Cd Cd Cd Ca, ×6, 29.45, +0.8
Sr Ca Cd Ca Cd Ca Ca Cd Sr Sr Cd Sr, ×6, 29.44, +0.7

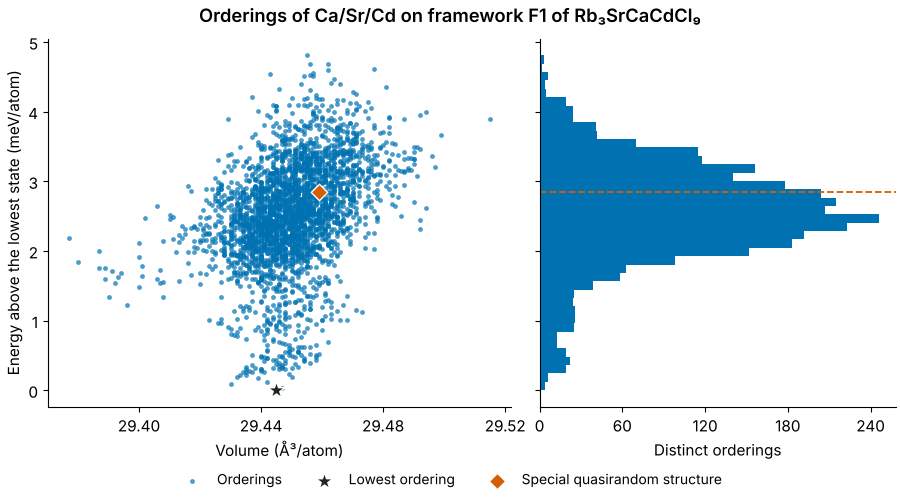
A sample of 3,049 orderings of Ca/Sr/Cd in the 60-atom cell of framework F1, weighted towards low energies, lies from 0.0 to +4.8 meV/atom once relaxed. The special quasirandom structure lies at +2.8.
